# Absorption with the atoms in motion: YScAl16Hg2O28, polymorph F2

The nominal charges in YScAl16Hg2O28 are Y +3, Sc +3, Al +3, Hg +1 and O -2.

## Absorption with the atoms in motion, of YScAl16Hg2O28 in polymorph F2

Structure: F2-1 (P1), 48 atoms, which stands for 99% of the polymorph's weight at 300 K; these results are for that ordering alone

Displacing a supercell's atoms lets light drive transitions that the static crystal forbids, by momentum or by symmetry, and it shifts and smears the allowed ones. So the independent-particle spectrum of the main supercell of 144 atoms, from the calculation of the gap against temperature, is compared at rest and as displaced for 300 K. Each is VASP's, in r²SCAN+rVV10 at the held density, on a 3×2×2 mesh of 6 distinct wave vectors, with Gaussians of 0.1 eV. It is used up to 6.97 eV, within which the empty bands cover every transition. The density comes from one wave vector and the mesh need not have the crystal's symmetry, so directions that should be alike can differ a little.

### At rest

The least gap on the mesh is 2.9732 eV. VASP printed these diagonal components:

```
  frequency dependent IMAGINARY DIELECTRIC FUNCTION (independent particle, no local field effects) density-density
     E(ev)      X         Y         Z
    2.000000    0.000000    0.000000    0.000000
    2.100000    0.000000    0.000000    0.000000
    2.200000    0.000000    0.000000    0.000000
    2.300000    0.000000    0.000000    0.000000
    2.400000    0.000000    0.000000    0.000000
    2.500000    0.000000    0.000000    0.000000
    2.600000    0.000000    0.000000    0.000000
    2.700000    0.000001    0.000200    0.000008
    2.800000    0.000099    0.031428    0.001322
    2.900000    0.002156    0.723438    0.032580
    3.000000    0.008201    2.782838    0.131552
    3.100000    0.014363    2.921670    0.135056
    3.200000    0.025724    2.680016    0.122170
    3.300000    0.045277    1.863300    0.078700
    3.400000    0.179375    2.771172    0.158882
    3.500000    0.441104    3.262479    0.182474
    3.600000    0.593596    2.289847    0.162104
    3.700000    0.746124    2.120284    0.336213
    3.800000    1.328994    2.756134    0.505912
    3.900000    1.034840    2.156640    0.456864
    4.000000    0.778542    1.734947    0.439262
    4.100000    0.784524    1.847448    0.532680
    4.200000    1.048184    1.537842    0.564908
    4.300000    0.906905    1.447463    0.510801
    4.400000    0.709183    1.519435    0.468248
    4.500000    0.745745    1.318150    0.530777
    4.600000    0.726718    1.463956    0.547639
    4.700000    0.867669    1.668487    0.581141
    4.800000    0.887987    1.738597    0.578582
    4.900000    0.797672    1.660783    0.497298
    5.000000    0.763435    1.470212    0.547050
    5.100000    0.747612    1.265346    0.692309
    5.200000    0.951510    1.097239    0.985181
    5.300000    1.130687    1.019395    1.035517
    5.400000    1.052187    0.990688    0.689281
    5.500000    1.080835    0.956742    0.599323
    5.600000    1.097190    0.826586    0.807097
    5.700000    1.080867    0.841559    0.984980
    5.800000    0.952202    0.896588    0.883448
    5.900000    1.079018    0.926535    1.165099
    6.000000    1.161377    0.911643    1.621631
    6.100000    0.904325    0.843983    1.567169
    6.200000    0.791002    0.897337    1.699770
    6.300000    0.825805    1.010155    1.949243
    6.400000    0.995726    1.092845    2.832144
    6.500000    0.967951    1.097672    2.702510
    6.600000    1.009874    1.142482    2.027022
    6.700000    1.238188    1.194865    2.031878
    6.800000    1.428659    1.161281    2.239790
    6.900000    1.474158    1.178733    2.116657
```

### At 300 K, pattern 1, forward

The least gap on the mesh is 2.6434 eV. VASP printed these diagonal components:

```
  frequency dependent IMAGINARY DIELECTRIC FUNCTION (independent particle, no local field effects) density-density
     E(ev)      X         Y         Z
    2.000000    0.000000    0.000000    0.000000
    2.100000    0.000000    0.000000    0.000000
    2.200000    0.000000    0.000000    0.000000
    2.300000    0.000000    0.000003    0.000000
    2.400000    0.000016    0.001401    0.000053
    2.500000    0.001055    0.090810    0.003281
    2.600000    0.011987    0.922412    0.031785
    2.700000    0.027151    1.810899    0.063314
    2.800000    0.025554    1.568700    0.080760
    2.900000    0.055107    1.498461    0.154632
    3.000000    0.072796    1.698105    0.181830
    3.100000    0.046099    1.250887    0.146946
    3.200000    0.085357    1.896826    0.158690
    3.300000    0.146062    3.122884    0.182245
    3.400000    0.211684    3.119570    0.184343
    3.500000    0.277721    3.096219    0.260879
    3.600000    0.348648    3.035520    0.280450
    3.700000    0.505090    2.701530    0.235746
    3.800000    0.640527    2.503916    0.209497
    3.900000    0.607082    2.091677    0.211663
    4.000000    0.636696    1.795319    0.355797
    4.100000    1.167534    1.831416    0.613412
    4.200000    1.416721    1.691476    0.671772
    4.300000    1.103671    1.531049    0.589960
    4.400000    0.932564    1.580567    0.579825
    4.500000    1.050509    1.528352    0.629749
    4.600000    1.061158    1.445424    0.636671
    4.700000    0.886442    1.354255    0.581581
    4.800000    0.843439    1.250975    0.599105
    4.900000    0.959824    1.136947    0.664181
    5.000000    1.022236    1.127732    0.696664
    5.100000    0.979155    1.060551    0.682753
    5.200000    0.950820    0.935729    0.819177
    5.300000    0.976734    0.880689    0.970742
    5.400000    1.010963    0.846773    0.921959
    5.500000    1.012420    0.828438    0.909080
    5.600000    1.040261    0.813725    0.956905
    5.700000    1.096208    0.821986    1.000554
    5.800000    1.051259    0.781664    1.042219
    5.900000    0.966848    0.791788    1.138623
    6.000000    0.954333    0.858148    1.254860
    6.100000    0.998818    0.895382    1.401414
    6.200000    1.040791    0.913216    1.620156
    6.300000    1.023818    0.950741    2.023517
    6.400000    1.042073    1.071746    2.281689
    6.500000    1.130459    1.173711    2.210325
    6.600000    1.175521    1.239203    2.378400
    6.700000    1.226321    1.326124    2.479210
    6.800000    1.267813    1.414812    2.158789
    6.900000    1.358996    1.428418    1.929255
```

### At 300 K, pattern 1, reversed

The least gap on the mesh is 2.7122 eV. VASP printed these diagonal components:

```
  frequency dependent IMAGINARY DIELECTRIC FUNCTION (independent particle, no local field effects) density-density
     E(ev)      X         Y         Z
    2.000000    0.000000    0.000000    0.000000
    2.100000    0.000000    0.000000    0.000000
    2.200000    0.000000    0.000000    0.000000
    2.300000    0.000000    0.000000    0.000000
    2.400000    0.000000    0.000022    0.000001
    2.500000    0.000038    0.005395    0.000235
    2.600000    0.002624    0.199243    0.009526
    2.700000    0.036200    1.233702    0.064889
    2.800000    0.131999    1.829875    0.094263
    2.900000    0.236087    2.603803    0.097167
    3.000000    0.270719    3.026821    0.117543
    3.100000    0.176618    1.702939    0.085237
    3.200000    0.334611    2.621395    0.118805
    3.300000    0.489998    3.001297    0.130555
    3.400000    0.570644    1.535430    0.111501
    3.500000    0.644042    0.978550    0.169300
    3.600000    0.785089    0.868347    0.289441
    3.700000    1.058402    1.071720    0.459343
    3.800000    0.830853    1.194997    0.400865
    3.900000    0.934188    1.636336    0.480283
    4.000000    0.832946    2.004178    0.596974
    4.100000    0.588477    1.540173    0.499786
    4.200000    0.500189    1.448731    0.476514
    4.300000    0.407417    1.403482    0.420321
    4.400000    0.480352    1.477053    0.457371
    4.500000    0.577573    1.619479    0.518894
    4.600000    0.730912    1.698708    0.575662
    4.700000    0.873458    1.678309    0.605185
    4.800000    0.891462    1.516248    0.659296
    4.900000    0.884147    1.502921    0.760786
    5.000000    0.870883    1.436393    0.797215
    5.100000    0.898206    1.320186    0.700809
    5.200000    1.024651    1.255675    0.770750
    5.300000    1.035412    1.210648    0.836224
    5.400000    1.026869    1.206885    1.039118
    5.500000    1.064421    1.307969    1.110400
    5.600000    1.009220    1.286770    1.089004
    5.700000    0.980568    1.114001    1.189430
    5.800000    0.961635    1.050300    1.334657
    5.900000    1.017084    1.042188    1.519806
    6.000000    1.043830    1.022476    1.912377
    6.100000    1.123468    1.049533    2.139737
    6.200000    1.124548    1.122707    2.004550
    6.300000    1.119422    1.146479    2.148196
    6.400000    1.144206    1.190824    2.296357
    6.500000    1.221655    1.219752    2.221893
    6.600000    1.342476    1.258021    1.892775
    6.700000    1.416328    1.402999    1.695858
    6.800000    1.476001    1.491180    1.795013
    6.900000    1.565525    1.514098    1.851470
```

### At 300 K, pattern 2, forward

The least gap on the mesh is 2.9458 eV. VASP printed these diagonal components:

```
  frequency dependent IMAGINARY DIELECTRIC FUNCTION (independent particle, no local field effects) density-density
     E(ev)      X         Y         Z
    2.000000    0.000000    0.000000    0.000000
    2.100000    0.000000    0.000000    0.000000
    2.200000    0.000000    0.000000    0.000000
    2.300000    0.000000    0.000000    0.000000
    2.400000    0.000000    0.000000    0.000000
    2.500000    0.000000    0.000000    0.000000
    2.600000    0.000000    0.000005    0.000000
    2.700000    0.000009    0.002147    0.000076
    2.800000    0.000628    0.144955    0.005143
    2.900000    0.007197    1.530689    0.055469
    3.000000    0.017539    3.368359    0.125912
    3.100000    0.015519    2.963879    0.113771
    3.200000    0.017125    1.324383    0.057585
    3.300000    0.064749    1.269955    0.069847
    3.400000    0.217721    2.711202    0.110332
    3.500000    0.475972    3.188946    0.133030
    3.600000    0.558583    2.178116    0.179628
    3.700000    0.887726    1.735909    0.319806
    3.800000    1.278284    1.885414    0.393954
    3.900000    1.384996    2.123381    0.443912
    4.000000    0.939750    1.993500    0.411975
    4.100000    0.552346    1.657670    0.342312
    4.200000    0.689388    1.293226    0.279928
    4.300000    0.873169    1.213438    0.316541
    4.400000    0.882900    1.278423    0.309215
    4.500000    0.733371    1.186461    0.315865
    4.600000    0.600031    1.153873    0.429457
    4.700000    0.624334    1.180718    0.531974
    4.800000    0.660468    1.346450    0.605937
    4.900000    0.648668    1.345615    0.656278
    5.000000    0.763722    1.465095    0.702143
    5.100000    0.820331    1.513781    0.747345
    5.200000    0.812423    1.300867    0.822052
    5.300000    0.882179    1.209088    0.803610
    5.400000    0.966895    1.179225    0.850340
    5.500000    1.084395    1.067585    0.995319
    5.600000    1.181181    1.012572    1.104153
    5.700000    1.182663    0.982143    1.121936
    5.800000    1.132092    0.987838    1.241921
    5.900000    1.170049    1.025159    1.473214
    6.000000    1.140847    1.058244    1.642864
    6.100000    1.051683    1.037325    1.790562
    6.200000    1.091545    0.992711    1.918208
    6.300000    1.222373    1.023295    2.040873
    6.400000    1.312400    1.075472    2.181271
    6.500000    1.361627    1.162467    2.346645
    6.600000    1.435103    1.244532    2.152318
    6.700000    1.507129    1.327816    1.872090
    6.800000    1.478765    1.424952    1.934794
    6.900000    1.503721    1.495335    2.037727
```

### At 300 K, pattern 2, reversed

The least gap on the mesh is 2.6729 eV. VASP printed these diagonal components:

```
  frequency dependent IMAGINARY DIELECTRIC FUNCTION (independent particle, no local field effects) density-density
     E(ev)      X         Y         Z
    2.000000    0.000000    0.000000    0.000000
    2.100000    0.000000    0.000000    0.000000
    2.200000    0.000000    0.000000    0.000000
    2.300000    0.000000    0.000000    0.000000
    2.400000    0.000002    0.000329    0.000018
    2.500000    0.000184    0.037829    0.002139
    2.600000    0.003446    0.650631    0.037929
    2.700000    0.018979    2.150457    0.133079
    2.800000    0.042644    2.524885    0.163065
    2.900000    0.038265    2.297669    0.143144
    3.000000    0.089559    2.533862    0.168145
    3.100000    0.240322    2.532791    0.253004
    3.200000    0.392640    2.613427    0.306078
    3.300000    0.413968    2.165773    0.259647
    3.400000    0.462798    2.267943    0.227221
    3.500000    0.430694    2.213916    0.262062
    3.600000    0.530301    1.813238    0.331179
    3.700000    0.709976    1.637551    0.430609
    3.800000    1.179532    1.814259    0.619874
    3.900000    0.927150    1.862648    0.617533
    4.000000    0.918721    2.111721    0.685323
    4.100000    1.073978    2.157435    0.714247
    4.200000    1.073681    1.917854    0.703439
    4.300000    0.999061    1.875803    0.682575
    4.400000    0.973461    1.953200    0.652230
    4.500000    0.837918    1.772931    0.540113
    4.600000    0.821137    1.520235    0.530779
    4.700000    0.871558    1.405453    0.561486
    4.800000    0.888711    1.251157    0.626686
    4.900000    0.944251    1.219023    0.687486
    5.000000    0.952214    1.248519    0.695623
    5.100000    0.828481    1.186893    0.789917
    5.200000    0.849124    1.018408    0.746352
    5.300000    0.964333    0.927457    0.766010
    5.400000    1.069039    0.931828    0.797728
    5.500000    1.108655    0.916147    0.814578
    5.600000    1.088459    0.835509    0.877596
    5.700000    1.006304    0.759328    0.940289
    5.800000    1.006806    0.734813    1.353877
    5.900000    1.006846    0.788782    1.520311
    6.000000    0.979641    0.866740    1.529956
    6.100000    0.935131    0.876405    1.609531
    6.200000    0.901369    0.868286    1.885368
    6.300000    0.924662    0.916887    2.051005
    6.400000    1.023461    1.036146    2.188232
    6.500000    1.068198    1.104025    2.398285
    6.600000    1.079111    1.125289    2.391569
    6.700000    1.214850    1.241857    2.187426
    6.800000    1.344842    1.346979    2.155724
    6.900000    1.455801    1.431838    1.995152
```

### The onset and the weight

VASP's data file has the same curves more finely. Averaged over the three directions, over steps of 0.02 eV, and over each pair of arrangements, they are:

```
E (eV), at rest, pattern 1, pattern 2
2.38 0.0000 0.0001 0.0000
2.40 0.0000 0.0003 0.0001
2.42 0.0000 0.0007 0.0002
2.44 0.0000 0.0017 0.0005
2.46 0.0000 0.0040 0.0013
2.48 0.0000 0.0086 0.0032
2.50 0.0000 0.0172 0.0069
2.52 0.0000 0.0319 0.0140
2.54 0.0000 0.0554 0.0265
2.56 0.0000 0.0900 0.0465
2.58 0.0000 0.1372 0.0760
2.60 0.0000 0.1969 0.1159
2.62 0.0000 0.2667 0.1655
2.64 0.0000 0.3419 0.2218
2.66 0.0000 0.4165 0.2803
2.68 0.0000 0.4838 0.3357
2.70 0.0001 0.5384 0.3834
2.72 0.0002 0.5773 0.4204
2.74 0.0007 0.6009 0.4459
2.76 0.0019 0.6125 0.4617
2.78 0.0049 0.6176 0.4716
2.80 0.0113 0.6222 0.4805
2.82 0.0246 0.6320 0.4942
2.84 0.0493 0.6510 0.5180
2.86 0.0917 0.6815 0.5559
2.88 0.1585 0.7235 0.6100
2.90 0.2546 0.7744 0.6795
2.92 0.3808 0.8283 0.7603
2.94 0.5309 0.8765 0.8458
2.96 0.6918 0.9087 0.9276
2.98 0.8451 0.9159 0.9975
3.00 0.9716 0.8928 1.0492
3.02 1.0569 0.8404 1.0794
3.04 1.0957 0.7671 1.0882
3.06 1.0935 0.6868 1.0785
3.08 1.0638 0.6161 1.0542
3.10 1.0241 0.5704 1.0194
3.12 0.9896 0.5608 0.9774
3.14 0.9686 0.5917 0.9308
3.16 0.9602 0.6603 0.8817
3.18 0.9553 0.7574 0.8324
3.20 0.9414 0.8692 0.7855
3.22 0.9079 0.9800 0.7442
3.24 0.8520 1.0747 0.7120
3.26 0.7814 1.1421 0.6930
3.28 0.7122 1.1761 0.6911
3.30 0.6650 1.1771 0.7086
3.32 0.6577 1.1506 0.7457
3.34 0.6995 1.1056 0.7994
3.36 0.7873 1.0524 0.8644
3.38 0.9066 1.0003 0.9333
3.40 1.0357 0.9563 0.9989
3.42 1.1523 0.9246 1.0549
3.44 1.2400 0.9059 1.0966
3.46 1.2914 0.8987 1.1211
3.48 1.3073 0.8995 1.1275
3.50 1.2940 0.9045 1.1165
3.52 1.2591 0.9106 1.0907
3.54 1.2087 0.9160 1.0541
3.56 1.1475 0.9209 1.0117
3.58 1.0808 0.9265 0.9694
3.60 1.0159 0.9348 0.9325
3.62 0.9633 0.9469 0.9060
3.64 0.9348 0.9625 0.8936
3.66 0.9406 0.9795 0.8975
3.68 0.9862 0.9947 0.9184
3.70 1.0693 1.0048 0.9543
3.72 1.1793 1.0075 1.0017
3.74 1.2991 1.0024 1.0551
3.76 1.4081 0.9911 1.1085
3.78 1.4882 0.9769 1.1564
3.80 1.5275 0.9638 1.1945
3.82 1.5226 0.9555 1.2205
3.84 1.4781 0.9546 1.2345
3.86 1.4040 0.9617 1.2381
3.88 1.3126 0.9756 1.2344
3.90 1.2166 0.9936 1.2265
3.92 1.1275 1.0121 1.2172
3.94 1.0552 1.0276 1.2079
3.96 1.0066 1.0373 1.1986
3.98 0.9842 1.0400 1.1886
4.00 0.9852 1.0368 1.1767
4.02 1.0022 1.0304 1.1622
4.04 1.0250 1.0250 1.1451
4.06 1.0442 1.0242 1.1258
4.08 1.0542 1.0296 1.1049
4.10 1.0545 1.0403 1.0830
4.12 1.0491 1.0525 1.0611
4.14 1.0437 1.0615 1.0402
4.16 1.0424 1.0626 1.0212
4.18 1.0457 1.0533 1.0053
4.20 1.0500 1.0338 0.9932
4.22 1.0494 1.0069 0.9852
4.24 1.0391 0.9770 0.9814
4.26 1.0177 0.9487 0.9818
4.28 0.9877 0.9257 0.9861
4.30 0.9553 0.9098 0.9935
4.32 0.9270 0.9013 1.0027
4.34 0.9077 0.8993 1.0114
4.36 0.8985 0.9022 1.0167
4.38 0.8971 0.9088 1.0161
4.40 0.8988 0.9181 1.0077
4.42 0.8991 0.9295 0.9918
4.44 0.8948 0.9427 0.9700
4.46 0.8860 0.9573 0.9451
4.48 0.8749 0.9725 0.9203
4.50 0.8652 0.9873 0.8980
4.52 0.8605 1.0007 0.8796
4.54 0.8631 1.0114 0.8652
4.56 0.8735 1.0190 0.8546
4.58 0.8907 1.0234 0.8471
4.60 0.9130 1.0246 0.8428
4.62 0.9381 1.0231 0.8416
4.64 0.9643 1.0192 0.8436
4.66 0.9905 1.0132 0.8483
4.68 1.0157 1.0055 0.8549
4.70 1.0389 0.9965 0.8626
4.72 1.0584 0.9870 0.8706
4.74 1.0724 0.9777 0.8782
4.76 1.0791 0.9696 0.8852
4.78 1.0775 0.9635 0.8913
4.80 1.0680 0.9603 0.8965
4.82 1.0527 0.9603 0.9007
4.84 1.0344 0.9636 0.9042
4.86 1.0159 0.9694 0.9075
4.88 0.9994 0.9769 0.9115
4.90 0.9854 0.9847 0.9170
4.92 0.9735 0.9917 0.9246
4.94 0.9626 0.9965 0.9345
4.96 0.9515 0.9985 0.9462
4.98 0.9395 0.9969 0.9588
5.00 0.9269 0.9916 0.9711
5.02 0.9149 0.9830 0.9814
5.04 0.9049 0.9719 0.9883
5.06 0.8987 0.9599 0.9907
5.08 0.8976 0.9488 0.9880
5.10 0.9021 0.9405 0.9809
5.12 0.9128 0.9364 0.9705
5.14 0.9296 0.9370 0.9584
5.16 0.9525 0.9419 0.9460
5.18 0.9804 0.9500 0.9346
5.20 1.0113 0.9594 0.9250
5.22 1.0412 0.9686 0.9181
5.24 1.0653 0.9760 0.9145
5.26 1.0783 0.9809 0.9146
5.28 1.0771 0.9837 0.9185
5.30 1.0611 0.9851 0.9256
5.32 1.0332 0.9864 0.9346
5.34 0.9988 0.9889 0.9440
5.36 0.9640 0.9936 0.9527
5.38 0.9338 1.0003 0.9600
5.40 0.9112 1.0088 0.9658
5.42 0.8965 1.0178 0.9708
5.44 0.8881 1.0262 0.9760
5.46 0.8836 1.0327 0.9821
5.48 0.8808 1.0369 0.9895
5.50 0.8790 1.0387 0.9978
5.52 0.8785 1.0384 1.0061
5.54 0.8804 1.0369 1.0131
5.56 0.8860 1.0351 1.0176
5.58 0.8962 1.0335 1.0187
5.60 0.9105 1.0327 1.0164
5.62 0.9272 1.0326 1.0115
5.64 0.9441 1.0329 1.0054
5.66 0.9582 1.0334 1.0001
5.68 0.9670 1.0337 0.9975
5.70 0.9687 1.0338 0.9991
5.72 0.9628 1.0336 1.0059
5.74 0.9506 1.0335 1.0180
5.76 0.9350 1.0337 1.0348
5.78 0.9202 1.0348 1.0547
5.80 0.9114 1.0371 1.0762
5.82 0.9131 1.0411 1.0976
5.84 0.9288 1.0472 1.1175
5.86 0.9595 1.0557 1.1353
5.88 1.0037 1.0665 1.1507
5.90 1.0570 1.0795 1.1639
5.92 1.1130 1.0947 1.1752
5.94 1.1642 1.1118 1.1846
5.96 1.2036 1.1310 1.1923
5.98 1.2263 1.1520 1.1983
6.00 1.2304 1.1744 1.2030
6.02 1.2175 1.1972 1.2064
6.04 1.1922 1.2192 1.2090
6.06 1.1607 1.2389 1.2111
6.08 1.1299 1.2553 1.2134
6.10 1.1058 1.2678 1.2169
6.12 1.0920 1.2768 1.2226
6.14 1.0897 1.2832 1.2314
6.16 1.0974 1.2889 1.2436
6.18 1.1119 1.2955 1.2589
6.20 1.1294 1.3046 1.2763
6.22 1.1472 1.3172 1.2947
6.24 1.1655 1.3339 1.3130
6.26 1.1872 1.3542 1.3305
6.28 1.2178 1.3774 1.3470
6.30 1.2629 1.4020 1.3632
6.32 1.3252 1.4268 1.3800
6.34 1.4028 1.4504 1.3986
6.36 1.4884 1.4716 1.4197
6.38 1.5710 1.4897 1.4436
6.40 1.6386 1.5043 1.4695
6.42 1.6819 1.5152 1.4960
6.44 1.6956 1.5226 1.5212
6.46 1.6806 1.5270 1.5432
6.48 1.6422 1.5290 1.5608
6.50 1.5891 1.5296 1.5732
6.52 1.5311 1.5300 1.5805
6.54 1.4774 1.5314 1.5830
6.56 1.4346 1.5346 1.5817
6.58 1.4066 1.5401 1.5774
6.60 1.3940 1.5478 1.5713
6.62 1.3954 1.5571 1.5646
6.64 1.4082 1.5670 1.5588
6.66 1.4297 1.5764 1.5552
6.68 1.4572 1.5846 1.5550
6.70 1.4884 1.5910 1.5588
6.72 1.5206 1.5956 1.5664
6.74 1.5512 1.5986 1.5770
6.76 1.5774 1.6002 1.5895
6.78 1.5972 1.6008 1.6024
6.80 1.6094 1.6006 1.6142
6.82 1.6141 1.6000 1.6242
6.84 1.6122 1.5997 1.6321
6.86 1.6058 1.6004 1.6386
6.88 1.5975 1.6030 1.6452
6.90 1.5901 1.6082 1.6534
6.92 1.5865 1.6165 1.6645
6.94 1.5894 1.6280 1.6787
```

Each is summed from zero, a row standing for 0.01 eV on either side, and the table gives the photon energy by which the area reaches each value. Areas are used since the mesh leaves spikes in the curve itself.

| Area under ε₂ from zero (eV) | Reached at rest by (eV) | At 300 K, pattern 1 (eV) | At 300 K, pattern 2 (eV) | Shift (meV) |
| --- | --- | --- | --- | --- |
| 0.01 | 2.902 | 2.606 | 2.634 | −282 ± 14 |
| 0.03 | 2.950 | 2.667 | 2.701 | −266 ± 17 |
| 0.1 | 3.029 | 2.790 | 2.851 | −208 ± 30 |
| 0.3 | 3.228 | 3.047 | 3.077 | −166 ± 15 |
| 1 | 3.865 | 3.806 | 3.815 | −55 ± 4 |
| 3 | 5.916 | 5.818 | 5.833 | −91 ± 8 |

The area in each window, in eV, shows how the motion changes the absorption there.

| Window (eV) | At rest | At 300 K |
| --- | --- | --- |
| 2.0 to 2.5 | 0.0000 | 0.0003 ± 0.0002 |
| 2.5 to 3.0 | 0.0706 | 0.2390 ± 0.0217 |
| 3.0 to 3.5 | 0.4856 | 0.4536 ± 0.0084 |
| 3.5 to 4.0 | 0.5951 | 0.5162 ± 0.0289 |
| 4.0 to 4.5 | 0.4894 | 0.5011 ± 0.0106 |
| 4.5 to 5.0 | 0.4903 | 0.4702 ± 0.0262 |
| 5.0 to 5.5 | 0.4784 | 0.4844 ± 0.0061 |
| 5.5 to 6.0 | 0.4904 | 0.5319 ± 0.0039 |
| 6.0 to 6.5 | 0.6569 | 0.6776 ± 0.0064 |

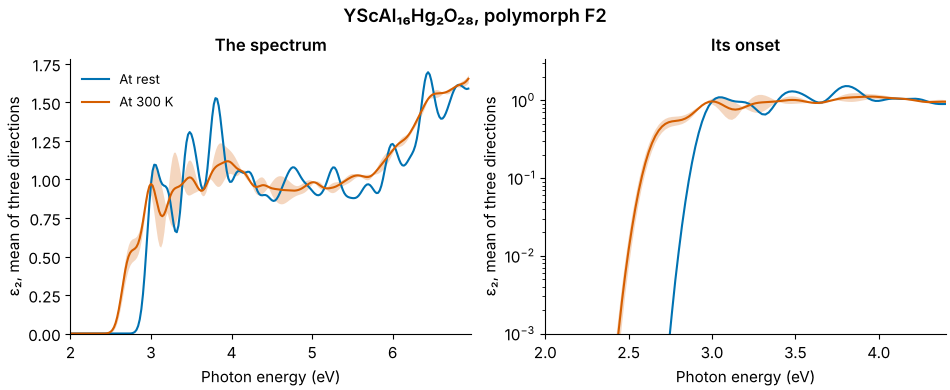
The imaginary part of the permittivity in a supercell of 144 atoms, at rest and displaced as at 300 K, on a linear and a logarithmic scale. The shading spans the two pairs of arrangements. Both curves have the same Gaussian smearing of 0.1 eV.

### Limits

The mesh's least gap at rest is 2.97 eV, against 3.05 eV at the wave vectors where the gap's shift was first followed,
  and 2.89 eV on a later band path. A mesh this coarse can leave false peaks in either curve, and no finer one was tried.

The smallest areas can follow the smearing's tail and each arrangement's outermost levels, whose least gaps on the mesh are 2.64, 2.71, 2.95 and 2.67 eV. Those depend on the supercell's size, so these shifts aren't the gap's.

Electrons and holes don't interact, the gap is that of r²SCAN+rVV10, and spin–orbit coupling, thermal expansion and polar waves longer than the supercell are left out.

The bars are half the difference between two pairs of arrangements, and at least one in the last digit. They cover sampling alone, and two pairs can agree by chance.

The displacements are those of PET-MAD's harmonic phonons, and DFT's restoring work on them is 1.05 times the harmonic one.

### Wall time and hardware

VASP, r²SCAN+rVV10, self-consistent density and optical spectrum of a supercell of 144 atoms: 40 min of wall time in one run, on 60 virtual x86-64 CPUs of shared hosts, with one rank on each or on every other one
VASP, r²SCAN+rVV10, self-consistent density and optical spectrum of a supercell of 144 atoms: a median of 56 min of wall time each (54 to 64 over 4 runs, to the nearest minute), on 16 virtual x86-64 CPUs of shared hosts
